# Thermal expansion and heat capacity: MgTiH2N, polymorph S1

The nominal charges in MgTiH2N are Mg +2, Ti +3, H -1 and N -3.

The phonons here are calculated in the learned interatomic potential that was used for the structure search.

A harmonic crystal doesn't expand. A real one does because its frequencies change with strain, so that straining it can lower the phonons' free energy at the cost of some elastic energy. Two routes are taken. The first expands to first order about the static structure, which gives every direction. The second finds the least of the free energy over several volumes, which also gives the bulk modulus against temperature, but it keeps the static shape of the cell at each volume. Neither includes the change of frequency that the phonons' own amplitudes bring.

Polymorph S1's values are those of ordering S1 (Cc, 60 atoms) alone. It stands for 100% of the weight at 300 K, which is its own and that of any other orderings that weren't calculated and are assigned to it. It is periodic, so disorder among the sites isn't included.

## Polymorph S1

The ordering (Cc, 60 atoms) was taken from DFT and relaxed again in the learned potential, since phonons need a structure at rest in the forces that are used. Its volume went from 8.870 to 8.870 Å³ per atom, a change of 0.0%, and the furthest that an atom moved within the cell was 0.031 Å. The conventional cell is then a = 9.042, b = 5.221 and c = 22.748 Å, with α = 90.0°, β = 97.6° and γ = 90.0°.

The force constants come from moving each of the 60 atoms of the primitive cell by ±0.02 Å along three axes, in a supercell of 3660 atoms. On a mesh of 12×12×2 wave vectors, which avoids Γ, the frequencies reach 45.16 THz and average 20.06 THz. The lowest is 0.50 THz, so none is imaginary.

The mesh's modes are spread as follows, per atom of the crystal. Each mode is divided among the elements by their shares of its kinetic energy.

| Frequency (THz) | All | H | N | Mg | Ti |
| --- | --- | --- | --- | --- | --- |
| 0.00 to 1.51 | 0.0042 | 0.0001 | 0.0006 | 0.0014 | 0.0021 |
| 1.51 to 3.01 | 0.0476 | 0.0007 | 0.0022 | 0.0365 | 0.0082 |
| 3.01 to 4.52 | 0.0809 | 0.0017 | 0.0032 | 0.0591 | 0.0169 |
| 4.52 to 6.02 | 0.1215 | 0.0019 | 0.0061 | 0.0564 | 0.0572 |
| 6.02 to 7.53 | 0.2610 | 0.0027 | 0.0070 | 0.1094 | 0.1419 |
| 7.53 to 9.03 | 0.2689 | 0.0029 | 0.0071 | 0.1298 | 0.1291 |
| 9.03 to 10.54 | 0.2058 | 0.0020 | 0.0041 | 0.0739 | 0.1258 |
| 10.54 to 12.04 | 0.1685 | 0.0012 | 0.0041 | 0.0972 | 0.0660 |
| 12.04 to 13.55 | 0.0449 | 0.0002 | 0.0047 | 0.0187 | 0.0214 |
| 13.55 to 15.06 | 0.1303 | 0.0013 | 0.1197 | 0.0049 | 0.0044 |
| 15.06 to 16.56 | 0.0664 | 0.0010 | 0.0621 | 0.0008 | 0.0024 |
| 16.56 to 18.07 | 0.2931 | 0.0031 | 0.2736 | 0.0021 | 0.0143 |
| 18.07 to 19.57 | 0.1069 | 0.0015 | 0.0983 | 0.0010 | 0.0061 |
| 24.09 to 25.59 | 0.0979 | 0.0955 | 0.0010 | 0.0012 | 0.0002 |
| 25.59 to 27.10 | 0.0688 | 0.0671 | 0.0005 | 0.0008 | 0.0003 |
| 27.10 to 28.61 | 0.0928 | 0.0904 | 0.0013 | 0.0008 | 0.0004 |
| 28.61 to 30.11 | 0.1127 | 0.1098 | 0.0016 | 0.0010 | 0.0004 |
| 30.11 to 31.62 | 0.1278 | 0.1247 | 0.0012 | 0.0012 | 0.0006 |
| 31.62 to 33.12 | 0.0787 | 0.0770 | 0.0008 | 0.0008 | 0.0001 |
| 33.12 to 34.63 | 0.1162 | 0.1146 | 0.0005 | 0.0008 | 0.0003 |
| 34.63 to 36.13 | 0.0389 | 0.0384 | 0.0000 | 0.0004 | 0.0001 |
| 36.13 to 37.64 | 0.1407 | 0.1390 | 0.0001 | 0.0012 | 0.0005 |
| 37.64 to 39.15 | 0.0921 | 0.0915 | 0.0002 | 0.0003 | 0.0002 |
| 39.15 to 40.65 | 0.0333 | 0.0332 | 0.0000 | 0.0001 | 0.0001 |
| 40.65 to 42.16 | 0.1000 | 0.0993 | 0.0001 | 0.0000 | 0.0005 |
| 43.66 to 45.17 | 0.1000 | 0.0994 | 0.0000 | 0.0002 | 0.0004 |

### Heat capacity and entropy

With x = hν/kT, a mode adds k·x²eˣ/(eˣ − 1)² to the heat capacity, k[x/(eˣ − 1) − ln(1 − e⁻ˣ)] to the entropy, and hν/2 + kT ln(1 − e⁻ˣ) to the free energy. These are averaged over the mesh, and given per atom. The mean square frequency is 557.35 THz², which corresponds to a Debye temperature of (h/k)·√(5⟨ν²⟩/3) = 1463 K.

| T (K) | Free energy (meV) | Energy (meV) | Entropy (k) | Cv (k) | Cv (J/(g K)) |
| --- | --- | --- | --- | --- | --- |
| 0 | 124.45 | 124.45 | 0.0000 | 0.0000 | 0.0000 |
| 30 | 124.44 | 124.47 | 0.0104 | 0.0300 | 0.0141 |
| 40 | 124.43 | 124.51 | 0.0231 | 0.0623 | 0.0294 |
| 50 | 124.40 | 124.58 | 0.0418 | 0.1089 | 0.0513 |
| 75 | 124.24 | 124.98 | 0.1153 | 0.2735 | 0.1289 |
| 100 | 123.88 | 125.78 | 0.2199 | 0.4637 | 0.2186 |
| 125 | 123.28 | 126.97 | 0.3434 | 0.6478 | 0.3054 |
| 150 | 122.39 | 128.56 | 0.4767 | 0.8164 | 0.3848 |
| 200 | 119.75 | 132.72 | 0.7528 | 1.1077 | 0.5221 |
| 250 | 115.91 | 138.03 | 1.0270 | 1.3529 | 0.6377 |
| 300 | 110.91 | 144.33 | 1.2929 | 1.5652 | 0.7378 |
| 350 | 104.78 | 151.48 | 1.5484 | 1.7501 | 0.8250 |
| 400 | 97.58 | 159.38 | 1.7928 | 1.9102 | 0.9004 |
| 450 | 89.35 | 167.91 | 2.0259 | 2.0478 | 0.9653 |
| 500 | 80.14 | 177.00 | 2.2479 | 2.1654 | 1.0207 |
| 600 | 58.96 | 196.50 | 2.6600 | 2.3508 | 1.1081 |
| 700 | 34.41 | 217.37 | 3.0331 | 2.4859 | 1.1718 |
| 800 | 6.79 | 239.24 | 3.3719 | 2.5854 | 1.2187 |
| 900 | −23.62 | 261.85 | 3.6809 | 2.6600 | 1.2539 |
| 1000 | −56.58 | 285.03 | 3.9642 | 2.7170 | 1.2807 |

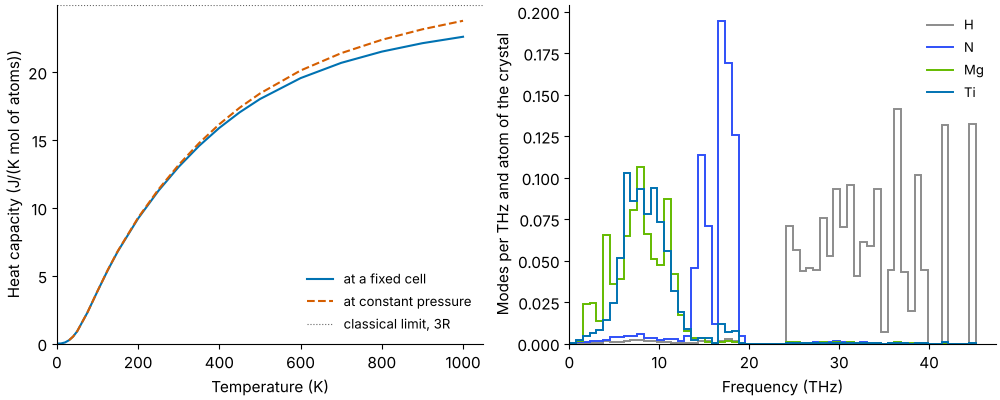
The lattice's heat capacity in S1 (left), and the density of the phonons from which it comes, divided among the elements by their shares of each mode's kinetic energy (right).

### Stiffness

The cell was strained by ±0.6% in each of the six Voigt directions, with shears as engineering strains, and its atoms were relaxed each time. x, y and z are the Cartesian axes in which the conventional cell's unit vectors are a = (1.000, 0.000, 0.000), b = (0.000, 1.000, 0.000), c = (−0.132, 0.000, 0.991). Stresses are in GPa, and positive in tension.

| Strain | xx | yy | zz | yz | xz | xy | Energy (meV/atom) | Largest shift (Å) |
| --- | --- | --- | --- | --- | --- | --- | --- | --- |
| +xx | 1.824 | 0.439 | 0.208 | 0.000 | 0.000 | 0.000 | 0.305 | 0.023 |
| −xx | −1.894 | −0.455 | −0.224 | 0.000 | 0.000 | 0.000 | 0.313 | 0.020 |
| +yy | 0.438 | 1.826 | 0.208 | 0.000 | 0.000 | 0.000 | 0.307 | 0.022 |
| −yy | −0.457 | −1.892 | −0.224 | 0.000 | 0.000 | 0.000 | 0.313 | 0.019 |
| +zz | 0.205 | 0.206 | 0.423 | 0.000 | 0.000 | 0.000 | 0.072 | 0.026 |
| −zz | −0.226 | −0.226 | −0.442 | 0.000 | 0.000 | 0.000 | 0.073 | 0.027 |
| +yz | −0.003 | −0.002 | −0.015 | 0.385 | 0.000 | 0.000 | 0.066 | 0.017 |
| −yz | −0.003 | −0.002 | −0.015 | −0.385 | 0.000 | 0.000 | 0.066 | 0.017 |
| +xz | −0.002 | −0.003 | −0.015 | 0.000 | 0.385 | 0.000 | 0.066 | 0.016 |
| −xz | −0.002 | −0.002 | −0.015 | 0.000 | −0.385 | 0.000 | 0.066 | 0.016 |
| +xy | −0.004 | −0.006 | −0.002 | 0.000 | 0.000 | 0.706 | 0.119 | 0.005 |
| −xy | −0.004 | −0.006 | −0.002 | 0.000 | 0.000 | −0.706 | 0.119 | 0.005 |

Each column of the stiffness is the difference between two such stresses over 0.012. So C₁₁ = (1.824 − (−1.894))/0.012 = 309.8 GPa. Making the matrix symmetric and giving it the relaxed structure's symmetry changes no entry by more than 0.1 GPa.

| C (GPa) | xx | yy | zz | yz | xz | xy |
| --- | --- | --- | --- | --- | --- | --- |
| xx | 309.8 | 74.5 | 36.0 | 0.0 | −0.1 | 0.0 |
| yy | 74.5 | 309.8 | 35.9 | 0.0 | 0.0 | 0.0 |
| zz | 36.0 | 35.9 | 72.1 | 0.0 | 0.0 | 0.0 |
| yz | 0.0 | 0.0 | 0.0 | 64.1 | 0.0 | 0.0 |
| xz | −0.1 | 0.0 | 0.0 | 0.0 | 64.1 | 0.0 |
| xy | 0.0 | 0.0 | 0.0 | 0.0 | 0.0 | 117.7 |

Its least eigenvalue is 64.1 GPa, so it resists every strain. Its inverse is the compliance S, and one over the sum of S's upper left nine entries is the static bulk modulus under even pressure, 65.3 GPa.

### Grüneisen parameters

The force constants were calculated again in each of the twelve strained cells. A mode with eigenvector e and angular frequency ω then has γᵢ = −⟨e|∂D/∂εᵢ|e⟩/(2ω²) = −∂ln ω/∂εᵢ, where D is the dynamical matrix, and its volume parameter is the mean of γ along x, y and z. The optical modes at Γ are these. Each tensor is given the relaxed structure's symmetry, since a supercell can have less. Modes within 0.005 THz share their mean. No separate long-range electric term is added to the phonons, so the splitting of longitudinal from transverse optical modes is missing at Γ and rough near it.

| Mode | THz | Mostly | γ xx | γ yy | γ zz | γ volume |
| --- | --- | --- | --- | --- | --- | --- |
| 4 | 1.36 | Ti 53% | 2.81 | 3.88 | 2.97 | 3.22 |
| 5 | 1.37 | Ti 61% | 1.29 | 1.08 | 7.09 | 3.15 |
| 6 | 1.37 | Ti 61% | 1.29 | 1.08 | 7.09 | 3.15 |
| 7 | 2.02 | Mg 97% | 20.09 | 20.83 | 8.52 | 16.48 |
| 8 | 2.21 | Mg 91% | 19.47 | 17.90 | 5.36 | 14.24 |
| 9 | 3.52 | Mg 79% | 1.00 | 1.01 | 0.75 | 0.92 |
| 10 | 3.53 | Mg 80% | 1.00 | 1.01 | 0.75 | 0.92 |
| 11 | 3.56 | Mg 96% | 3.89 | 3.57 | −8.95 | −0.49 |
| 12 | 3.57 | Mg 96% | 3.89 | 3.57 | −8.95 | −0.49 |
| 13 | 3.99 | Mg 74% | 1.08 | 1.13 | 2.57 | 1.59 |
| 14 | 3.99 | Mg 74% | 1.08 | 1.13 | 2.57 | 1.59 |
| 15 | 5.12 | Mg 86% | 1.39 | 1.36 | −0.46 | 0.76 |
| 16 | 5.49 | Mg 55% | 1.06 | 1.05 | 0.79 | 0.97 |
| 17 | 5.49 | Mg 55% | 1.06 | 1.05 | 0.79 | 0.97 |
| 18 | 5.60 | Mg 83% | 1.73 | 1.64 | 0.65 | 1.34 |
| 19 | 5.70 | Mg 63% | 0.53 | 1.56 | 1.40 | 1.16 |
| 20 | 5.70 | Mg 63% | 1.57 | 0.58 | 1.41 | 1.19 |
| 21 | 6.41 | Ti 77% | 2.69 | 0.50 | 0.72 | 1.30 |
| 22 | 6.42 | Ti 77% | 0.45 | 2.59 | 0.63 | 1.22 |
| 23 | 6.45 | Ti 90% | 1.82 | 1.47 | 0.77 | 1.35 |
| 24 | 6.46 | Ti 93% | 1.77 | 1.61 | 0.78 | 1.39 |
| 25 | 6.48 | Ti 73% | 1.50 | 1.63 | 0.81 | 1.31 |
| 26 | 6.48 | Ti 74% | 1.50 | 1.63 | 0.81 | 1.31 |
| 27 | 6.67 | Ti 95% | 1.69 | 1.67 | 0.43 | 1.26 |
| 28 | 6.68 | Ti 95% | 1.69 | 1.67 | 0.43 | 1.26 |
| 29 | 7.09 | Mg 62% | 2.25 | 2.34 | 0.26 | 1.62 |
| 30 | 7.09 | Mg 62% | 2.25 | 2.34 | 0.26 | 1.62 |
| 31 | 7.16 | Mg 66% | 2.24 | 2.13 | 0.17 | 1.51 |
| 32 | 7.16 | Mg 66% | 2.24 | 2.13 | 0.17 | 1.51 |
| 33 | 8.34 | Ti 51% | 0.72 | 0.73 | 0.01 | 0.49 |
| 34 | 8.75 | Ti 75% | 1.74 | 1.77 | 0.33 | 1.28 |
| 35 | 8.76 | Ti 75% | 1.74 | 1.77 | 0.33 | 1.28 |
| 36 | 8.76 | Ti 75% | 1.74 | 1.77 | 0.33 | 1.28 |
| 37 | 8.76 | Ti 75% | 1.74 | 1.77 | 0.33 | 1.28 |
| 38 | 8.91 | Ti 56% | 0.80 | 0.79 | 0.85 | 0.81 |
| 39 | 9.00 | Ti 63% | 1.72 | 1.66 | 0.27 | 1.22 |
| 40 | 9.00 | Ti 63% | 1.72 | 1.66 | 0.27 | 1.22 |
| 41 | 9.11 | Ti 67% | 1.83 | 1.85 | 0.19 | 1.29 |
| 42 | 9.11 | Ti 67% | 1.83 | 1.85 | 0.19 | 1.29 |
| 43 | 9.39 | Ti 94% | 1.27 | 1.21 | 0.12 | 0.86 |
| 44 | 9.39 | Ti 94% | 1.27 | 1.21 | 0.12 | 0.86 |
| 45 | 9.40 | Ti 93% | 1.23 | 1.32 | 0.11 | 0.88 |
| 46 | 9.44 | Ti 87% | 1.27 | 1.33 | 0.15 | 0.92 |
| 47 | 9.58 | Mg 75% | 1.02 | 1.01 | 0.98 | 1.00 |
| 48 | 9.59 | Mg 75% | 1.02 | 1.01 | 0.98 | 1.00 |
| 49 | 9.59 | Mg 76% | 1.19 | 0.83 | 1.01 | 1.01 |
| 50 | 9.60 | Mg 76% | 0.79 | 1.20 | 1.00 | 1.00 |
| 51 | 9.87 | Ti 55% | 1.09 | 1.10 | 0.65 | 0.95 |
| 52 | 9.87 | Ti 56% | 1.09 | 1.10 | 0.65 | 0.95 |
| 53 | 9.87 | Ti 58% | 1.09 | 1.10 | 0.65 | 0.95 |
| 54 | 9.87 | Ti 53% | 1.09 | 1.10 | 0.65 | 0.95 |
| 55 | 9.93 | Mg 54% | 0.90 | 0.90 | 1.04 | 0.95 |
| 56 | 9.94 | Mg 54% | 0.90 | 0.90 | 1.04 | 0.95 |
| 57 | 9.94 | Mg 56% | 0.90 | 0.90 | 1.04 | 0.95 |
| 58 | 9.94 | Mg 51% | 0.90 | 0.90 | 1.04 | 0.95 |
| 59 | 10.40 | Mg 68% | 0.95 | 1.45 | 0.49 | 0.96 |
| 60 | 10.41 | Mg 69% | 1.27 | 1.13 | 0.46 | 0.95 |
| 61 | 10.41 | Mg 68% | 1.27 | 1.13 | 0.46 | 0.95 |
| 62 | 10.41 | Mg 68% | 1.27 | 1.13 | 0.46 | 0.95 |
| 63 | 10.70 | Mg 93% | 1.37 | 1.35 | 0.45 | 1.06 |
| 64 | 10.71 | Mg 93% | 1.37 | 1.35 | 0.45 | 1.06 |
| 65 | 11.04 | Mg 95% | 1.45 | 1.44 | 0.08 | 0.99 |
| 66 | 11.04 | Mg 95% | 1.45 | 1.44 | 0.08 | 0.99 |
| 67 | 11.73 | Ti 64% | 1.26 | 1.26 | 0.22 | 0.92 |
| 68 | 11.73 | Ti 64% | 1.26 | 1.26 | 0.22 | 0.92 |
| 69 | 11.73 | Ti 64% | 1.26 | 1.26 | 0.22 | 0.92 |
| 70 | 11.73 | Ti 64% | 1.26 | 1.26 | 0.22 | 0.92 |
| 71 | 12.46 | Ti 58% | 0.78 | 0.79 | 0.28 | 0.62 |
| 72 | 12.55 | Ti 60% | 0.79 | 0.78 | 0.34 | 0.64 |
| 73 | 13.48 | N 85% | 1.10 | 2.24 | 0.40 | 1.25 |
| 74 | 13.49 | N 85% | 1.23 | 2.15 | 0.37 | 1.25 |
| 75 | 13.51 | N 85% | 2.26 | 1.19 | 0.39 | 1.28 |
| 76 | 13.52 | N 85% | 2.34 | 1.14 | 0.35 | 1.28 |
| 77 | 14.96 | N 97% | 1.34 | 1.48 | 0.11 | 0.97 |
| 78 | 14.97 | N 97% | 1.32 | 1.46 | 0.13 | 0.97 |
| 79 | 14.99 | N 96% | 1.48 | 1.38 | 0.12 | 0.99 |
| 80 | 15.00 | N 96% | 1.47 | 1.40 | 0.08 | 0.98 |
| 81 | 15.94 | N 99% | 1.82 | 1.77 | 0.19 | 1.26 |
| 82 | 15.95 | N 99% | 1.82 | 1.77 | 0.19 | 1.26 |
| 83 | 16.14 | N 98% | 1.88 | 1.91 | 0.13 | 1.31 |
| 84 | 16.15 | N 98% | 1.88 | 1.91 | 0.13 | 1.31 |
| 85 | 16.83 | N 98% | 1.43 | 1.58 | 0.15 | 1.05 |
| 86 | 16.83 | N 98% | 1.43 | 1.58 | 0.15 | 1.05 |
| 87 | 16.91 | N 98% | 1.64 | 1.44 | 0.11 | 1.06 |
| 88 | 16.91 | N 98% | 1.64 | 1.44 | 0.11 | 1.06 |
| 89 | 16.98 | N 90% | 1.05 | 1.99 | 0.29 | 1.11 |
| 90 | 16.99 | N 90% | 1.02 | 2.05 | 0.29 | 1.12 |
| 91 | 17.02 | N 90% | 2.03 | 1.04 | 0.27 | 1.11 |
| 92 | 17.02 | N 90% | 2.03 | 1.04 | 0.27 | 1.11 |
| 93 | 17.44 | N 97% | 1.68 | 1.58 | 0.20 | 1.16 |
| 94 | 17.44 | N 97% | 1.68 | 1.58 | 0.20 | 1.16 |
| 95 | 17.47 | N 96% | 1.54 | 1.66 | 0.18 | 1.12 |
| 96 | 17.47 | N 96% | 1.54 | 1.66 | 0.18 | 1.12 |
| 97 | 17.53 | N 98% | 1.02 | 0.92 | 0.21 | 0.72 |
| 98 | 17.54 | N 98% | 1.02 | 0.92 | 0.21 | 0.72 |
| 99 | 17.65 | N 97% | 0.95 | 1.03 | 0.24 | 0.74 |
| 100 | 17.65 | N 97% | 0.95 | 1.03 | 0.24 | 0.74 |
| 101 | 18.07 | N 97% | 1.44 | 1.49 | 0.23 | 1.05 |
| 102 | 18.07 | N 97% | 1.44 | 1.49 | 0.23 | 1.05 |
| 103 | 18.12 | N 96% | 1.47 | 1.44 | 0.24 | 1.05 |
| 104 | 18.12 | N 97% | 1.47 | 1.44 | 0.24 | 1.05 |
| 105 | 18.79 | N 79% | 1.01 | 1.04 | 0.25 | 0.77 |
| 106 | 18.82 | N 88% | 0.90 | 0.95 | 0.31 | 0.72 |
| 107 | 19.00 | N 80% | 1.05 | 1.17 | −0.35 | 0.62 |
| 108 | 19.30 | N 71% | 1.24 | 1.18 | −0.13 | 0.76 |
| 109 | 24.17 | H 99% | 0.67 | 0.67 | 1.07 | 0.80 |
| 110 | 24.17 | H 99% | 0.67 | 0.67 | 1.07 | 0.80 |
| 111 | 24.19 | H 99% | 0.73 | 0.77 | 1.04 | 0.84 |
| 112 | 24.20 | H 99% | 0.73 | 0.70 | 1.02 | 0.82 |
| 113 | 25.75 | H 98% | 1.07 | 1.31 | 1.86 | 1.41 |
| 114 | 25.76 | H 98% | 1.19 | 1.21 | 1.83 | 1.41 |
| 115 | 25.79 | H 98% | 1.30 | 1.13 | 1.82 | 1.41 |
| 116 | 25.79 | H 98% | 1.30 | 1.13 | 1.82 | 1.41 |
| 117 | 26.49 | H 97% | 1.06 | 1.10 | 0.94 | 1.03 |
| 118 | 26.49 | H 97% | 1.06 | 1.10 | 0.94 | 1.03 |
| 119 | 27.19 | H 85% | 1.18 | 1.26 | 0.89 | 1.11 |
| 120 | 27.57 | H 87% | 1.37 | 1.27 | 0.95 | 1.19 |
| 121 | 28.84 | H 98% | 0.65 | 0.77 | 0.57 | 0.67 |
| 122 | 28.85 | H 98% | 0.56 | 0.83 | 0.61 | 0.67 |
| 123 | 28.86 | H 98% | 0.84 | 0.56 | 0.59 | 0.66 |
| 124 | 28.87 | H 98% | 0.65 | 0.72 | 0.60 | 0.66 |
| 125 | 28.96 | H 98% | 1.52 | 1.43 | −0.42 | 0.84 |
| 126 | 28.97 | H 98% | 1.48 | 1.49 | −0.39 | 0.86 |
| 127 | 29.51 | H 99% | 1.68 | 1.66 | 1.51 | 1.62 |
| 128 | 29.55 | H 99% | 1.59 | 1.65 | 1.40 | 1.54 |
| 129 | 30.23 | H 98% | 1.09 | 0.79 | 0.63 | 0.83 |
| 130 | 30.24 | H 98% | 0.96 | 0.91 | 0.60 | 0.82 |
| 131 | 30.24 | H 98% | 0.96 | 0.91 | 0.60 | 0.82 |
| 132 | 30.26 | H 98% | 0.81 | 1.06 | 0.60 | 0.83 |
| 133 | 30.97 | H 99% | 1.31 | 1.33 | 0.45 | 1.03 |
| 134 | 30.99 | H 99% | 1.31 | 1.35 | 0.41 | 1.03 |
| 135 | 31.26 | H 97% | 0.83 | 0.86 | 1.59 | 1.09 |
| 136 | 31.26 | H 97% | 0.83 | 0.86 | 1.59 | 1.09 |
| 137 | 31.26 | H 97% | 0.83 | 0.86 | 1.59 | 1.09 |
| 138 | 31.27 | H 97% | 0.89 | 0.81 | 1.61 | 1.10 |
| 139 | 31.82 | H 98% | 0.98 | 0.91 | 0.22 | 0.70 |
| 140 | 31.84 | H 98% | 0.97 | 0.92 | 0.22 | 0.70 |
| 141 | 32.51 | H 99% | 1.13 | 0.99 | 0.85 | 0.99 |
| 142 | 32.53 | H 99% | 1.20 | 0.93 | 0.86 | 1.00 |
| 143 | 32.56 | H 99% | 0.99 | 1.12 | 0.82 | 0.98 |
| 144 | 32.56 | H 99% | 0.93 | 1.19 | 0.86 | 0.99 |
| 145 | 33.41 | H 99% | 0.76 | 0.74 | 1.58 | 1.03 |
| 146 | 33.42 | H 99% | 0.77 | 0.73 | 1.52 | 1.01 |
| 147 | 33.43 | H 99% | 0.73 | 0.77 | 1.54 | 1.01 |
| 148 | 33.44 | H 99% | 0.72 | 0.76 | 1.57 | 1.01 |
| 149 | 34.03 | H 98% | 0.88 | 0.86 | 1.45 | 1.06 |
| 150 | 34.09 | H 98% | 0.84 | 0.85 | 1.42 | 1.04 |
| 151 | 35.92 | H 99% | 0.95 | 0.73 | 1.11 | 0.93 |
| 152 | 35.93 | H 99% | 0.67 | 0.94 | 1.14 | 0.92 |
| 153 | 35.94 | H 99% | 0.83 | 0.81 | 1.14 | 0.93 |
| 154 | 35.94 | H 99% | 0.83 | 0.81 | 1.14 | 0.93 |
| 155 | 36.86 | H 99% | 0.84 | 0.88 | 0.22 | 0.65 |
| 156 | 36.87 | H 99% | 0.89 | 0.85 | 0.23 | 0.66 |
| 157 | 36.88 | H 99% | 0.86 | 0.91 | 0.22 | 0.67 |
| 158 | 36.89 | H 99% | 0.95 | 0.84 | 0.19 | 0.66 |
| 159 | 36.94 | H 99% | 0.60 | 0.61 | 1.42 | 0.87 |
| 160 | 36.96 | H 99% | 0.58 | 0.62 | 1.40 | 0.87 |
| 161 | 38.63 | H 99% | 0.78 | 0.81 | 0.25 | 0.62 |
| 162 | 38.64 | H 99% | 0.82 | 0.74 | 0.25 | 0.61 |
| 163 | 38.66 | H 99% | 0.76 | 0.78 | 0.23 | 0.59 |
| 164 | 38.68 | H 99% | 0.74 | 0.79 | 0.24 | 0.59 |
| 165 | 39.02 | H 100% | 0.93 | 0.94 | 0.53 | 0.80 |
| 166 | 39.03 | H 100% | 0.92 | 0.92 | 0.55 | 0.80 |
| 167 | 39.66 | H 100% | 0.76 | 0.80 | 0.40 | 0.65 |
| 168 | 39.68 | H 100% | 0.76 | 0.77 | 0.37 | 0.63 |
| 169 | 41.65 | H 99% | 1.16 | 1.16 | −0.05 | 0.76 |
| 170 | 41.66 | H 99% | 1.16 | 1.18 | −0.02 | 0.77 |
| 171 | 41.77 | H 99% | 1.25 | 1.30 | −0.20 | 0.78 |
| 172 | 41.77 | H 99% | 1.25 | 1.30 | −0.20 | 0.78 |
| 173 | 41.81 | H 99% | 1.29 | 1.26 | −0.18 | 0.79 |
| 174 | 41.81 | H 99% | 1.29 | 1.26 | −0.18 | 0.79 |
| 175 | 44.55 | H 99% | 0.10 | 0.05 | 1.44 | 0.53 |
| 176 | 44.56 | H 99% | 0.05 | 0.10 | 1.44 | 0.53 |
| 177 | 44.57 | H 99% | 0.10 | 0.06 | 1.43 | 0.53 |
| 178 | 44.58 | H 99% | 0.04 | 0.10 | 1.43 | 0.52 |
| 179 | 45.15 | H 99% | 0.02 | 0.04 | 1.35 | 0.47 |
| 180 | 45.16 | H 99% | −0.03 | 0.04 | 1.32 | 0.44 |

Over the whole mesh, with the branches numbered by frequency at each wave vector:

| Branch | Range (THz) | Mean γ | Its standard deviation | Heat capacity at 300 K (k) | Mostly |
| --- | --- | --- | --- | --- | --- |
| 1 | 0.50 to 2.51 | 11.52 | 3.85 | 0.990 | Mg 89% |
| 2 | 0.70 to 2.53 | 12.14 | 3.59 | 0.990 | Mg 90% |
| 3 | 1.03 to 4.18 | 2.09 | 3.16 | 0.974 | Mg 65% |
| 4 | 1.12 to 4.20 | 2.04 | 3.62 | 0.973 | Mg 67% |
| 5 | 1.34 to 4.22 | 1.41 | 3.07 | 0.971 | Mg 71% |
| 6 | 1.53 to 4.25 | 1.34 | 2.59 | 0.970 | Mg 69% |
| 7 | 2.01 to 5.63 | 1.37 | 2.50 | 0.959 | Mg 51% |
| 8 | 2.17 to 5.64 | 1.34 | 1.96 | 0.959 | Mg 48% |
| 9 | 3.56 to 5.71 | 0.94 | 0.54 | 0.953 | Mg 52% |
| 10 | 3.58 to 5.73 | 0.96 | 0.54 | 0.952 | Mg 49% |
| 11 | 3.61 to 5.86 | 1.20 | 0.24 | 0.947 | Mg 57% |
| 12 | 3.72 to 5.88 | 1.32 | 0.22 | 0.945 | Mg 55% |
| 13 | 3.93 to 5.98 | 1.44 | 0.33 | 0.937 | Ti 50% |
| 14 | 4.02 to 6.02 | 1.50 | 0.29 | 0.935 | Ti 51% |
| 15 | 5.04 to 6.38 | 1.38 | 0.24 | 0.927 | Ti 54% |
| 16 | 5.08 to 6.38 | 1.41 | 0.23 | 0.926 | Ti 56% |
| 17 | 5.53 to 6.54 | 1.23 | 0.19 | 0.922 | Mg 48% |
| 18 | 5.68 to 6.61 | 1.27 | 0.16 | 0.921 | Mg 49% |
| 19 | 5.76 to 6.73 | 1.32 | 0.19 | 0.917 | Ti 59% |
| 20 | 5.76 to 6.76 | 1.35 | 0.16 | 0.916 | Ti 59% |
| 21 | 6.24 to 6.91 | 1.48 | 0.28 | 0.913 | Ti 65% |
| 22 | 6.26 to 6.92 | 1.50 | 0.28 | 0.912 | Ti 67% |
| 23 | 6.36 to 6.99 | 1.24 | 0.17 | 0.909 | Ti 53% |
| 24 | 6.41 to 7.03 | 1.26 | 0.16 | 0.908 | Ti 53% |
| 25 | 6.48 to 7.12 | 1.22 | 0.28 | 0.903 | Mg 50% |
| 26 | 6.50 to 7.17 | 1.24 | 0.27 | 0.903 | Mg 51% |
| 27 | 6.63 to 7.40 | 1.13 | 0.21 | 0.898 | Ti 56% |
| 28 | 6.63 to 7.43 | 1.16 | 0.19 | 0.897 | Ti 57% |
| 29 | 7.10 to 7.53 | 1.11 | 0.30 | 0.893 | Mg 49% |
| 30 | 7.11 to 7.58 | 1.13 | 0.28 | 0.892 | Mg 48% |
| 31 | 7.17 to 7.74 | 1.04 | 0.26 | 0.888 | Mg 51% |
| 32 | 7.17 to 7.81 | 1.06 | 0.25 | 0.887 | Mg 50% |
| 33 | 7.59 to 8.45 | 0.95 | 0.12 | 0.879 | Mg 51% |
| 34 | 7.60 to 8.66 | 0.99 | 0.11 | 0.878 | Mg 49% |
| 35 | 7.71 to 8.67 | 0.93 | 0.10 | 0.875 | Mg 52% |
| 36 | 7.74 to 8.69 | 0.94 | 0.12 | 0.874 | Mg 53% |
| 37 | 7.81 to 8.69 | 0.89 | 0.11 | 0.872 | Mg 52% |
| 38 | 7.84 to 8.83 | 0.86 | 0.08 | 0.871 | Mg 54% |
| 39 | 7.91 to 9.07 | 0.83 | 0.11 | 0.868 | Mg 57% |
| 40 | 7.94 to 9.09 | 0.85 | 0.12 | 0.868 | Mg 57% |
| 41 | 7.96 to 9.14 | 0.88 | 0.06 | 0.865 | Ti 56% |
| 42 | 7.99 to 9.15 | 0.88 | 0.08 | 0.864 | Ti 56% |
| 43 | 8.23 to 9.35 | 0.92 | 0.07 | 0.856 | Ti 67% |
| 44 | 8.28 to 9.36 | 0.92 | 0.05 | 0.856 | Ti 67% |
| 45 | 8.30 to 9.38 | 0.94 | 0.09 | 0.852 | Ti 55% |
| 46 | 8.32 to 9.40 | 0.95 | 0.09 | 0.851 | Ti 56% |
| 47 | 8.53 to 9.51 | 0.95 | 0.16 | 0.845 | Mg 52% |
| 48 | 8.57 to 9.52 | 0.95 | 0.17 | 0.844 | Mg 52% |
| 49 | 8.81 to 9.52 | 0.92 | 0.20 | 0.839 | Ti 50% |
| 50 | 8.82 to 9.56 | 0.93 | 0.21 | 0.838 | Ti 51% |
| 51 | 9.20 to 9.85 | 0.76 | 0.18 | 0.831 | Ti 68% |
| 52 | 9.23 to 9.86 | 0.77 | 0.19 | 0.830 | Ti 67% |
| 53 | 9.33 to 10.03 | 0.83 | 0.19 | 0.825 | Ti 64% |
| 54 | 9.35 to 10.04 | 0.85 | 0.19 | 0.825 | Ti 64% |
| 55 | 9.57 to 10.37 | 1.08 | 0.05 | 0.809 | Ti 72% |
| 56 | 9.58 to 10.38 | 1.08 | 0.05 | 0.808 | Ti 72% |
| 57 | 9.95 to 10.51 | 1.10 | 0.07 | 0.801 | Ti 57% |
| 58 | 9.97 to 10.54 | 1.11 | 0.06 | 0.801 | Ti 59% |
| 59 | 10.10 to 10.72 | 1.10 | 0.10 | 0.795 | Mg 57% |
| 60 | 10.13 to 10.73 | 1.10 | 0.09 | 0.795 | Mg 57% |
| 61 | 10.35 to 10.86 | 1.09 | 0.12 | 0.789 | Mg 56% |
| 62 | 10.41 to 10.87 | 1.09 | 0.11 | 0.788 | Mg 56% |
| 63 | 10.53 to 11.21 | 1.00 | 0.16 | 0.780 | Mg 60% |
| 64 | 10.58 to 11.23 | 1.00 | 0.15 | 0.779 | Mg 58% |
| 65 | 10.87 to 11.44 | 0.90 | 0.11 | 0.773 | Mg 64% |
| 66 | 10.92 to 11.46 | 0.91 | 0.10 | 0.772 | Mg 64% |
| 67 | 11.19 to 12.01 | 0.88 | 0.13 | 0.759 | Mg 50% |
| 68 | 11.22 to 12.04 | 0.90 | 0.13 | 0.759 | Mg 50% |
| 69 | 11.45 to 12.36 | 0.92 | 0.05 | 0.748 | Mg 55% |
| 70 | 11.48 to 12.36 | 0.92 | 0.05 | 0.747 | Mg 54% |
| 71 | 12.13 to 13.28 | 0.91 | 0.07 | 0.718 | Ti 51% |
| 72 | 12.14 to 13.30 | 0.91 | 0.07 | 0.717 | Ti 51% |
| 73 | 13.49 to 14.24 | 1.25 | 0.02 | 0.675 | N 89% |
| 74 | 13.50 to 14.26 | 1.25 | 0.02 | 0.675 | N 89% |
| 75 | 13.57 to 14.57 | 1.16 | 0.04 | 0.656 | N 91% |
| 76 | 13.57 to 14.61 | 1.17 | 0.04 | 0.655 | N 90% |
| 77 | 14.30 to 14.96 | 1.14 | 0.05 | 0.643 | N 95% |
| 78 | 14.35 to 14.96 | 1.14 | 0.05 | 0.643 | N 95% |
| 79 | 14.86 to 15.12 | 1.14 | 0.04 | 0.633 | N 92% |
| 80 | 14.87 to 15.13 | 1.13 | 0.04 | 0.632 | N 92% |
| 81 | 15.02 to 15.93 | 1.11 | 0.06 | 0.622 | N 93% |
| 82 | 15.02 to 15.94 | 1.11 | 0.05 | 0.622 | N 93% |
| 83 | 15.32 to 16.14 | 1.10 | 0.06 | 0.611 | N 94% |
| 84 | 15.34 to 16.14 | 1.09 | 0.07 | 0.611 | N 94% |
| 85 | 16.76 to 16.92 | 1.12 | 0.02 | 0.565 | N 95% |
| 86 | 16.79 to 16.93 | 1.11 | 0.02 | 0.564 | N 95% |
| 87 | 16.86 to 17.07 | 1.12 | 0.02 | 0.561 | N 95% |
| 88 | 16.87 to 17.09 | 1.11 | 0.02 | 0.560 | N 95% |
| 89 | 16.98 to 17.14 | 1.11 | 0.02 | 0.556 | N 92% |
| 90 | 16.99 to 17.17 | 1.11 | 0.02 | 0.555 | N 92% |
| 91 | 17.02 to 17.27 | 1.09 | 0.05 | 0.552 | N 90% |
| 92 | 17.03 to 17.31 | 1.09 | 0.05 | 0.551 | N 91% |
| 93 | 17.18 to 17.42 | 1.06 | 0.04 | 0.548 | N 93% |
| 94 | 17.18 to 17.42 | 1.06 | 0.04 | 0.548 | N 93% |
| 95 | 17.28 to 17.46 | 1.03 | 0.05 | 0.546 | N 94% |
| 96 | 17.31 to 17.47 | 1.04 | 0.04 | 0.545 | N 94% |
| 97 | 17.46 to 17.56 | 1.04 | 0.05 | 0.540 | N 94% |
| 98 | 17.48 to 17.57 | 1.04 | 0.05 | 0.539 | N 95% |
| 99 | 17.56 to 17.62 | 1.01 | 0.04 | 0.538 | N 95% |
| 100 | 17.56 to 17.63 | 1.01 | 0.04 | 0.537 | N 96% |
| 101 | 17.64 to 18.31 | 1.00 | 0.03 | 0.529 | N 90% |
| 102 | 17.67 to 18.33 | 0.99 | 0.02 | 0.528 | N 90% |
| 103 | 18.16 to 18.52 | 0.81 | 0.07 | 0.509 | N 91% |
| 104 | 18.16 to 18.53 | 0.81 | 0.07 | 0.508 | N 91% |
| 105 | 18.43 to 18.80 | 0.84 | 0.04 | 0.503 | N 92% |
| 106 | 18.45 to 18.81 | 0.83 | 0.04 | 0.503 | N 93% |
| 107 | 18.62 to 19.00 | 0.88 | 0.06 | 0.497 | N 94% |
| 108 | 18.62 to 19.20 | 0.88 | 0.03 | 0.497 | N 93% |
| 109 | 24.18 to 24.88 | 0.84 | 0.05 | 0.319 | H 97% |
| 110 | 24.19 to 24.88 | 0.84 | 0.05 | 0.318 | H 97% |
| 111 | 24.20 to 25.02 | 0.84 | 0.06 | 0.312 | H 98% |
| 112 | 24.21 to 25.02 | 0.84 | 0.06 | 0.312 | H 98% |
| 113 | 25.07 to 25.73 | 0.82 | 0.14 | 0.295 | H 98% |
| 114 | 25.09 to 25.75 | 0.82 | 0.14 | 0.295 | H 98% |
| 115 | 25.78 to 26.47 | 1.26 | 0.08 | 0.277 | H 98% |
| 116 | 25.78 to 26.50 | 1.26 | 0.08 | 0.276 | H 98% |
| 117 | 26.49 to 27.07 | 0.92 | 0.14 | 0.260 | H 97% |
| 118 | 26.50 to 27.09 | 0.92 | 0.13 | 0.259 | H 98% |
| 119 | 27.26 to 27.81 | 1.06 | 0.10 | 0.244 | H 96% |
| 120 | 27.28 to 27.85 | 1.07 | 0.10 | 0.243 | H 96% |
| 121 | 27.80 to 28.81 | 0.96 | 0.22 | 0.229 | H 98% |
| 122 | 27.81 to 28.82 | 0.95 | 0.22 | 0.229 | H 98% |
| 123 | 27.99 to 28.89 | 0.99 | 0.14 | 0.223 | H 97% |
| 124 | 28.00 to 28.90 | 0.98 | 0.14 | 0.223 | H 97% |
| 125 | 28.18 to 29.17 | 0.91 | 0.05 | 0.215 | H 98% |
| 126 | 28.20 to 29.18 | 0.91 | 0.05 | 0.215 | H 98% |
| 127 | 29.33 to 29.78 | 1.06 | 0.20 | 0.201 | H 98% |
| 128 | 29.35 to 29.80 | 1.06 | 0.19 | 0.201 | H 98% |
| 129 | 29.79 to 30.23 | 1.00 | 0.10 | 0.194 | H 97% |
| 130 | 29.81 to 30.23 | 1.00 | 0.10 | 0.193 | H 97% |
| 131 | 29.99 to 30.25 | 1.09 | 0.11 | 0.190 | H 98% |
| 132 | 30.00 to 30.27 | 1.09 | 0.11 | 0.190 | H 98% |
| 133 | 30.43 to 31.04 | 0.95 | 0.04 | 0.180 | H 97% |
| 134 | 30.45 to 31.06 | 0.96 | 0.05 | 0.179 | H 98% |
| 135 | 30.83 to 31.38 | 1.12 | 0.05 | 0.173 | H 98% |
| 136 | 30.84 to 31.40 | 1.12 | 0.05 | 0.173 | H 98% |
| 137 | 30.94 to 31.46 | 1.01 | 0.06 | 0.171 | H 98% |
| 138 | 30.97 to 31.47 | 1.01 | 0.06 | 0.171 | H 98% |
| 139 | 31.71 to 32.54 | 1.08 | 0.07 | 0.159 | H 98% |
| 140 | 31.73 to 32.55 | 1.08 | 0.07 | 0.158 | H 98% |
| 141 | 32.52 to 32.88 | 0.94 | 0.03 | 0.147 | H 98% |
| 142 | 32.53 to 32.89 | 0.94 | 0.03 | 0.147 | H 98% |
| 143 | 32.56 to 33.50 | 0.93 | 0.02 | 0.141 | H 98% |
| 144 | 32.57 to 33.51 | 0.94 | 0.02 | 0.141 | H 98% |
| 145 | 33.43 to 34.46 | 0.84 | 0.06 | 0.132 | H 99% |
| 146 | 33.44 to 34.47 | 0.84 | 0.06 | 0.131 | H 99% |
| 147 | 33.45 to 34.55 | 0.91 | 0.07 | 0.128 | H 99% |
| 148 | 33.46 to 34.55 | 0.90 | 0.08 | 0.128 | H 99% |
| 149 | 33.90 to 34.71 | 0.97 | 0.05 | 0.125 | H 99% |
| 150 | 33.91 to 34.72 | 0.97 | 0.05 | 0.125 | H 99% |
| 151 | 35.47 to 36.21 | 0.85 | 0.04 | 0.106 | H 99% |
| 152 | 35.48 to 36.22 | 0.85 | 0.04 | 0.106 | H 99% |
| 153 | 35.96 to 36.36 | 0.74 | 0.07 | 0.103 | H 99% |
| 154 | 35.97 to 36.37 | 0.74 | 0.07 | 0.103 | H 99% |
| 155 | 36.25 to 36.84 | 0.76 | 0.05 | 0.101 | H 99% |
| 156 | 36.27 to 36.85 | 0.76 | 0.05 | 0.101 | H 99% |
| 157 | 36.52 to 37.00 | 0.82 | 0.07 | 0.098 | H 99% |
| 158 | 36.53 to 37.01 | 0.81 | 0.07 | 0.098 | H 99% |
| 159 | 36.75 to 37.46 | 0.86 | 0.03 | 0.095 | H 99% |
| 160 | 36.76 to 37.47 | 0.86 | 0.03 | 0.094 | H 99% |
| 161 | 37.29 to 38.71 | 0.80 | 0.07 | 0.084 | H 99% |
| 162 | 37.30 to 38.72 | 0.80 | 0.07 | 0.084 | H 99% |
| 163 | 38.67 to 39.01 | 0.61 | 0.02 | 0.077 | H 99% |
| 164 | 38.68 to 39.03 | 0.60 | 0.01 | 0.077 | H 99% |
| 165 | 38.82 to 39.06 | 0.63 | 0.06 | 0.076 | H 99% |
| 166 | 38.83 to 39.07 | 0.63 | 0.06 | 0.076 | H 99% |
| 167 | 39.51 to 39.67 | 0.64 | 0.01 | 0.071 | H 99% |
| 168 | 39.52 to 39.68 | 0.64 | 0.01 | 0.071 | H 99% |
| 169 | 41.62 to 41.71 | 0.77 | 0.01 | 0.057 | H 99% |
| 170 | 41.64 to 41.72 | 0.77 | 0.01 | 0.057 | H 99% |
| 171 | 41.72 to 41.78 | 0.78 | 0.01 | 0.056 | H 99% |
| 172 | 41.74 to 41.79 | 0.78 | 0.01 | 0.056 | H 99% |
| 173 | 41.81 to 41.89 | 0.77 | 0.01 | 0.056 | H 99% |
| 174 | 41.81 to 41.90 | 0.77 | 0.01 | 0.055 | H 99% |
| 175 | 44.52 to 44.57 | 0.49 | 0.01 | 0.041 | H 99% |
| 176 | 44.53 to 44.58 | 0.49 | 0.01 | 0.041 | H 99% |
| 177 | 44.57 to 44.60 | 0.50 | 0.01 | 0.041 | H 99% |
| 178 | 44.57 to 44.61 | 0.51 | 0.01 | 0.041 | H 99% |
| 179 | 45.07 to 45.15 | 0.50 | 0.01 | 0.038 | H 99% |
| 180 | 45.09 to 45.16 | 0.50 | 0.01 | 0.038 | H 99% |

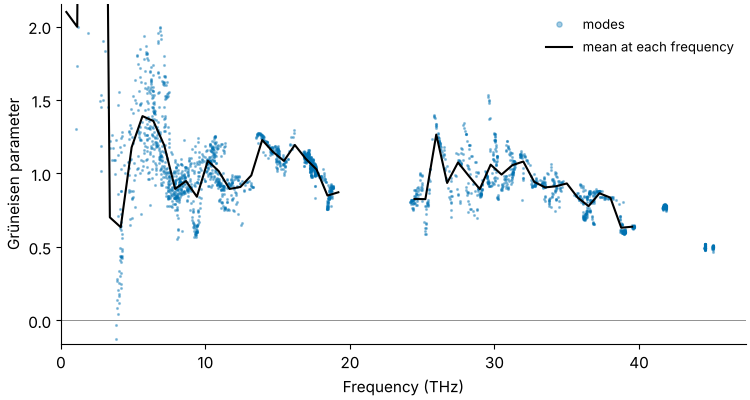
The volume Grüneisen parameters of 2,500 modes of S1 picked at random from the mesh, of which 30 lie outside the plot. A positive one softens as the crystal swells. Modes with a negative one hold 0.6% of the heat capacity at 300 K.

### Expansion to first order

Warming at a fixed cell builds up a thermal pressure, positive in compression, whose slope with temperature is Σ c·γᵢ/V over the modes, where c is a mode's heat capacity. Letting the cell yield turns that into α = S·Σ c·γ/V. At 300 K, Cv = 1.5652 k per atom and V = 8.870 Å³ per atom, so Cv/V = 2.4365 MPa/K.

| Direction | γ, weighted by heat capacity | Thermal pressure's slope (MPa/K) | α (10⁻⁶/K) |
| --- | --- | --- | --- |
| xx | 1.652 | 4.026 | 9.37 |
| yy | 1.641 | 3.999 | 9.26 |
| zz | 0.632 | 1.540 | 12.06 |
| yz | 0.000 | 0.000 | 0.00 |
| xz | 0.002 | 0.005 | 0.09 |
| xy | 0.000 | 0.000 | 0.00 |

The first three add up to a volume coefficient of 30.7×10⁻⁶/K, and the shears are engineering strains. The tensor's principal values are 9.3, 9.4, 12.1×10⁻⁶/K. Zero-point motion alone swells the static cell by 2.51% in volume. The heat capacity at constant pressure adds T·V·α·C·α, which is 0.0180 k per atom at 300 K.

| T (K) | γ = αBV/Cv | α along a (10⁻⁶/K) | along b | along c | α volume | Volume over the static one (%) | Cp (J/(K mol of atoms)) |
| --- | --- | --- | --- | --- | --- | --- | --- |
| 30 | 6.249 | 0.56 | 0.54 | 3.31 | 4.46 | 2.510 | 0.249 |
| 40 | 4.369 | 0.99 | 0.96 | 4.46 | 6.48 | 2.516 | 0.519 |
| 50 | 3.090 | 1.46 | 1.41 | 5.07 | 8.01 | 2.523 | 0.906 |
| 75 | 1.732 | 2.67 | 2.60 | 5.95 | 11.29 | 2.547 | 2.278 |
| 100 | 1.298 | 3.82 | 3.74 | 6.72 | 14.33 | 2.579 | 3.865 |
| 125 | 1.106 | 4.86 | 4.76 | 7.39 | 17.07 | 2.618 | 5.404 |
| 150 | 1.001 | 5.78 | 5.68 | 7.97 | 19.48 | 2.664 | 6.817 |
| 200 | 0.896 | 7.30 | 7.19 | 9.11 | 23.64 | 2.772 | 9.270 |
| 250 | 0.847 | 8.46 | 8.35 | 10.45 | 27.31 | 2.900 | 11.349 |
| 300 | 0.823 | 9.37 | 9.26 | 12.00 | 30.68 | 3.045 | 13.164 |
| 350 | 0.809 | 10.08 | 9.97 | 13.61 | 33.74 | 3.206 | 14.758 |
| 400 | 0.801 | 10.66 | 10.55 | 15.16 | 36.46 | 3.382 | 16.153 |
| 450 | 0.796 | 11.12 | 11.02 | 16.59 | 38.84 | 3.570 | 17.365 |
| 500 | 0.793 | 11.50 | 11.39 | 17.87 | 40.89 | 3.769 | 18.414 |
| 600 | 0.788 | 12.06 | 11.96 | 19.97 | 44.15 | 4.195 | 20.107 |
| 700 | 0.786 | 12.46 | 12.36 | 21.55 | 46.53 | 4.649 | 21.383 |
| 800 | 0.784 | 12.73 | 12.64 | 22.74 | 48.30 | 5.124 | 22.366 |
| 900 | 0.783 | 12.94 | 12.84 | 23.64 | 49.62 | 5.614 | 23.141 |
| 1000 | 0.782 | 13.09 | 13.00 | 24.34 | 50.64 | 6.115 | 23.767 |

Under 30 K the mesh is too coarse for the few modes that count.

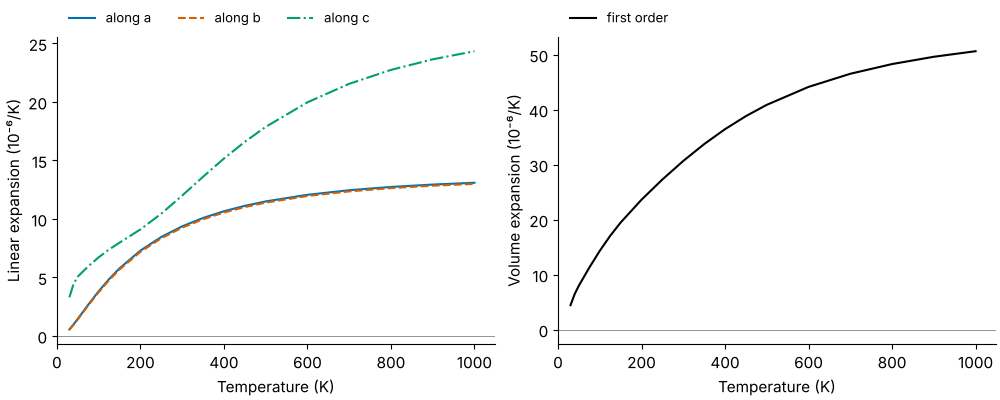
The coefficients of thermal expansion of S1, along the conventional cell's axes to first order (left) and of its volume (right).

### The quasi-harmonic approximation over volume

At each of these volumes the cell's shape and the atoms were relaxed in the static potential, and the phonons were calculated again. Energies are in meV per atom, the static one being measured from the static minimum.

| Change (%) | Volume (Å³/atom) | Static energy | Static pressure (GPa) | Lowest mode (THz) | Mean (THz) | Phonons' free energy at 0 K | 300 K | 600 K | 900 K | In the fit |
| --- | --- | --- | --- | --- | --- | --- | --- | --- | --- | --- |
| −3.5 | 8.559 | 2.34 | 2.418 | 0.51 | 20.586 | 127.70 | 114.39 | 63.32 | −18.03 | yes |
| −2.0 | 8.692 | 0.75 | 1.360 | 0.49 | 20.358 | 126.29 | 112.98 | 61.66 | −20.10 | yes |
| −1.0 | 8.781 | 0.19 | 0.677 | 0.51 | 20.210 | 125.37 | 112.00 | 60.43 | −21.68 | yes |
| 0.0 | 8.870 | 0.00 | 0.000 | 0.50 | 20.061 | 124.45 | 110.91 | 58.96 | −23.62 | yes |
| 1.0 | 8.958 | 0.18 | −0.628 | 0.50 | 19.918 | 123.56 | 109.79 | 57.39 | −25.74 | yes |
| 2.0 | 9.047 | 0.69 | −1.213 | 0.50 | 19.790 | 122.77 | 108.51 | 55.39 | −28.54 | yes |
| 3.5 | 9.180 | 1.25 | −1.072 | 0.35 | 19.967 | 123.86 | 109.90 | 57.24 | −26.10 | no |
| 5.0 | 9.313 | 2.25 | −1.315 | 0.30 | 19.922 | 123.59 | 109.67 | 57.00 | −26.39 | no |
| 7.0 | 9.490 | 3.79 | −1.444 | 0.24 | 19.901 | 123.46 | 109.60 | 56.98 | −26.38 | no |
| 9.5 | 9.712 | 5.82 | −1.456 | 0.21i | 19.902 | 123.47 | 109.67 | 57.10 | −26.19 | no |

Modes that are imaginary or under 0.1 THz are left out of the sums, and take their entropy with them. So the fit uses the longest run of volumes round the static one in which a real lowest mode keeps a third of its frequency, the share that is left out changes by under 0.05%, the cell relaxed, and the results lie on smooth curves.

Fewer than five volumes remain, or the least free energy lies outside them even at 0 K, so this route gives no value.

### Error bars

The first-order calculation was repeated with a supercell of 1800 atoms, a mesh of 8×8×2 and strains of ±1.0%. Its lowest mode is 0.66 THz. At 300 K the two runs give the following.

| Run | α along a (10⁻⁶/K) | along b | along c | α volume | γ = αBV/Cv | Static B (GPa) | Cp (J/(K mol of atoms)) | Entropy (J/(K mol of atoms)) |
| --- | --- | --- | --- | --- | --- | --- | --- | --- |
| Main | 9.37 | 9.26 | 12.00 | 30.68 | 0.82 | 65.34 | 13.16 | 10.75 |
| Repeated | 9.43 | 9.36 | 11.18 | 29.99 | 0.80 | 65.16 | 13.16 | 10.75 |

The potential was tested against r²SCAN+rVV10 in a cell of 60 atoms of S1, at rest and with every atom moved at random by about 0.06 Å along each axis, one way and then the opposite way. The part of the forces that changes sign is harmonic, and the part that keeps its sign is anharmonic.

| Part | DFT's rms force (eV/Å) | The potential's over DFT's, by least squares | Rms miss |
| --- | --- | --- | --- |
| Harmonic | 0.7637 | 1.01 | 4% |
| Anharmonic | 0.1188 | 1.01 | 13% |

Scaling each set of constants to match DFT gives a further row. The expansion goes as the cubic constants over the square of the harmonic ones, γ as their plain ratio, B as the harmonic ones, and the entropy as −1.5R times their logarithm.

| Value | Source | Arithmetic | Change |
| --- | --- | --- | --- |
| Volume expansion, first order (10⁻⁶/K) | supercell, mesh and strain | 29.99 − 30.68 | −0.69 |
| Volume expansion, first order (10⁻⁶/K) | the overall force ratio to DFT | 30.68 × (1.01²/1.01 − 1) | 0.31 |
| Grüneisen parameter, αBV/Cv | supercell, mesh and strain | 0.80 − 0.82 | −0.02 |
| Grüneisen parameter, αBV/Cv | the overall force ratio to DFT | 0.82 × (1.01/1.01 − 1) | 0.00 |
| Cp (J/(K mol of atoms)) | supercell, mesh and strain | 13.16 − 13.16 | 0.00 |
| Cp (J/(K mol of atoms)) | the expansion's bar | 2 × 0.76/30.68 × 0.15, which is Cp − Cv | 0.01 |
| Vibrational entropy (J/(K mol of atoms)) | supercell, mesh and strain | 10.75 − 10.75 | 0.00 |
| Vibrational entropy (J/(K mol of atoms)) | the overall force ratio to DFT | 1.5R × ln 1.01 | 0.12 |
| Static bulk modulus (GPa) | supercell, mesh and strain | 65.16 − 65.34 | −0.18 |
| Static bulk modulus (GPa) | the overall force ratio to DFT | 65.34 × (1/1.01 − 1) | −0.65 |

A value's bar is the root of the sum of the squares of its changes, and at least one in the last place that is printed.

## The polymorph's values

| At 300 K | Value | Error bar | The bar covers |
| --- | --- | --- | --- |
| Volume expansion, first order (10⁻⁶/K) | 30.7 | ±0.8 | supercell, mesh and strain; the overall force ratio to DFT |
| Grüneisen parameter, αBV/Cv | 0.82 | ±0.02 | supercell, mesh and strain; the overall force ratio to DFT |
| Cp (J/(K mol of atoms)) | 13.16 | ±0.01 | supercell, mesh and strain; the expansion's bar |
| Vibrational entropy (J/(K mol of atoms)) | 10.75 | ±0.12 | supercell, mesh and strain; the overall force ratio to DFT |
| Static bulk modulus (GPa) | 65.3 | ±0.7 | supercell, mesh and strain; the overall force ratio to DFT |
| Cp (J/(g K)) | 0.746 | ±0.001 | supercell, mesh and strain; the expansion's bar |
| Debye temperature of the hot limit, from the mean square frequency (K) | 1463 | not calculated | nothing |

The linear expansion of S1 at 300 K, to first order and in 10⁻⁶/K, is:

| Run | Along a | Along b | Along c | Least principal value | Middle | Greatest |
| --- | --- | --- | --- | --- | --- | --- |
| Main | 9.4 | 9.3 | 12.0 | 9.3 | 9.4 | 12.1 |
| Repeated with other settings | 9.4 | 9.4 | 11.2 | 9.4 | 9.4 | 11.2 |

As a test, six supercells were drawn from the harmonic phonons' own distribution of displacements, with zero-point motion. This is the rms force that the harmonic constants miss in them, as a share of the whole, at the first of 100, 300 and 600 K where it passes 40%. The test's supercell is smaller than the phonons', and has harmonic constants of its own. A large share need not shift an element's mean frequency much.

| T (K) | All atoms of S1 | H | N | Mg | Ti |
| --- | --- | --- | --- | --- | --- |
| 300 | 34% | 39% | 18% | 43% | 32% |

No bar covers anharmonicity beyond the quasi-harmonic level or the functional's error. The test against DFT enters only as overall ratios of the forces in a fixed cell, and strains nothing, so the potential's error can be far over these bars, most of all in the bulk modulus. For S1 the route over volume gave too little to compare with, so the expansion's bar lacks the two theories' difference, which may be its largest part. For Mg in S1 43% of the rms force isn't harmonic at 300 K, so that element's motion is rough from there. No separate long-range electric term is added to the phonons, so the splitting of longitudinal from transverse optical modes is missing at Γ and rough near it. Values above room temperature assume that the phase survives. The electrons' heat capacity is left out.
